# The electronic properties of each polymorph of GdMnSbO5

The nominal charges in GdMnSbO5 are Gd +3, Mn +2, Sb +5 and O -2. A search with a learned interatomic potential found its low states, of which a few were chosen to stand for the rest. The states were relaxed in DFT (VASP 6.6.1, r²SCAN+rVV10, PAW, a cutoff of 600 eV, no spin-orbit coupling and no U), keeping their symmetry. They were picked by the potential's energies, as the lowest states of the close polymorphs and of some unlike ones, with samples of the orderings, so some low states are left out. The relaxations used a coarser k-mesh than the final energies and bands. Spins started parallel, so other magnetic orders weren't tried here. A structure is given by its space group, its conventional cell in Å and degrees, and one atom of each site, with its Wyckoff position and fractional coordinates. Wave vectors and meshes refer to the primitive cell that was calculated, which isn't always the one printed. An atom's neighbours are those within 1.2 times the distance of its nearest, with each distance scaled by the two atoms' covalent radii, and any within the sum of those radii.

The states, with their space group (at a looser tolerance than in the listed structures), their energy in meV per atom above the lowest in DFT and in the learned potential, their volume in Å³/atom, and their r²SCAN+rVV10 gap in eV:
S2 (an ordered state), Pna21: 0.0, +0.4, 12.13, 0.84, not fully relaxed, spin-polarised
S3 (an ordered state), P212121: +0.7, +1.7, 12.11, 0.57, not fully relaxed, spin-polarised
F2-1 (one ordering of polymorph F2), P21/c: +2.3, 0.0, 12.07, 1.18, not fully relaxed, spin-polarised
S125 (an ordered state), P21/c: +32.3, +25.2, 12.64, 1.23, not fully relaxed, spin-polarised
F1-SQS (a special quasirandom structure of polymorph S2), P1: +47.4, +48.2, 12.56, 1.29, not fully relaxed, spin-polarised

The polymorphs in DFT, with the static energy of the lowest state calculated for each, in meV per atom above the lowest of all and then against the competing mixture:
S2: 0.0, +26.9
S3: +0.7, +27.6
F2: +2.3, +29.2
S125: +32.3, +59.2
Of the potential's leading polymorphs, S39, S41 and S50 have no DFT result.
In static DFT GdMnSbO5 lies 26.9 meV/atom above MnO and Gd3Mn2Sb3O14, which are DFT's lowest mixture of the solids that the potential put in a mixture at any temperature. With the potential's free energies shifted by DFT, the lowest polymorph with DFT and its free energy above the products in meV per atom are S2 at +28.4 at 100 K, S2 at +30.9 at 300 K, S3 at +32.7 at 450 K, S3 at +34.5 at 600 K and S3 at +38.1 at 900 K. On that basis, at 100, 300, 450, 600 and 900 K GdMnSbO5 is unstable, and would split into Gd3Mn2Sb3O14 and MnO.
Warning, printed by the script: states were filed under a framework by their neighbours' distances. An atom-by-atom test shows that the lowest structure at 300 K isn't an ordering of the framework that it's filed under, so it's a polymorph of its own, and that framework's mixed sites don't describe it. No lowest free energy changes.

## Each polymorph's properties

The polymorphs' properties are for static structures, with no thermal expansion and no shift of the gap by vibrations.

Polymorph S2, from its one ordering with a weight in DFT, S2:
volume: 12.13 Å³/atom
r²SCAN+rVV10 gap: 0.844 eV
r²SCAN+rVV10 direct gap: 0.981 eV
net moment: 1.500 μB/atom
mean inverse hole mass: 0.37 per electron mass
mean inverse electron mass: 2.77 per electron mass

Polymorph S3, which is taken as one ordered structure:
volume: 12.11 Å³/atom
r²SCAN+rVV10 gap: 0.571 eV
r²SCAN+rVV10 direct gap: 0.571 eV
net moment: 1.500 μB/atom
mean inverse hole mass: 0.35 per electron mass
mean inverse electron mass: 2.71 per electron mass

Polymorph F2, from its one ordering with a weight in DFT, F2-1:
volume: 12.07 Å³/atom
r²SCAN+rVV10 gap: 1.179 eV
r²SCAN+rVV10 direct gap: 1.182 eV
net moment: 1.500 μB/atom
mean inverse hole mass: 0.16 per electron mass
mean inverse electron mass: 2.82 per electron mass

Polymorph S125, which is taken as one ordered structure:
volume: 12.64 Å³/atom
r²SCAN+rVV10 gap: 1.232 eV
r²SCAN+rVV10 direct gap: 1.253 eV
net moment: 1.500 μB/atom
mean inverse hole mass: 0.13 per electron mass
mean inverse electron mass: 2.68 per electron mass

The mean density of states of polymorph S2 at 300 K, per eV and atom, every 0.2 eV from -8 eV, with each ordering's valence top or Fermi level at 0:
0.01 0.10 0.27 0.39 0.56 0.57 0.46 0.44 0.39 0.44 0.46 0.49 0.71 0.73 1.29 2.20 2.05 1.30 1.03 1.03 1.08 1.14 1.03 0.93 0.89 0.92 0.64 0.12 0.01 0.31 0.73 0.48 0.32 0.02 0.00 0.02 0.25 0.39 0.26 0.23 0.09 0.01 0.00 0.00 0.00 0.00 0.01 0.02 0.05 0.16 0.49 2.22 1.68 0.50 0.26 0.19 0.45 0.59 0.72 0.60 0.25 0.48 0.55 0.66 0.61 0.56 0.46 0.38 0.40 0.50 0.46 0.43 0.40 0.43 0.40 0.43 0.45 0.40 0.47 0.44 0.32 0.28 0.33 0.42 0.42 0.36 0.37

The mean density of states of polymorph S2 at 900 K, per eV and atom, every 0.2 eV from -8 eV, with each ordering's valence top or Fermi level at 0:
0.01 0.10 0.27 0.39 0.56 0.57 0.46 0.44 0.39 0.44 0.46 0.49 0.71 0.73 1.29 2.20 2.05 1.30 1.03 1.03 1.08 1.14 1.03 0.93 0.89 0.92 0.64 0.12 0.01 0.31 0.73 0.48 0.32 0.02 0.00 0.02 0.25 0.39 0.26 0.23 0.09 0.01 0.00 0.00 0.00 0.00 0.01 0.02 0.05 0.16 0.49 2.22 1.68 0.50 0.26 0.19 0.45 0.59 0.72 0.60 0.25 0.48 0.55 0.66 0.61 0.56 0.46 0.38 0.40 0.50 0.46 0.43 0.40 0.43 0.40 0.43 0.45 0.40 0.47 0.44 0.32 0.28 0.33 0.42 0.42 0.36 0.37

The mean density of states of polymorph F2 at 300 K, per eV and atom, every 0.2 eV from -8 eV, with each ordering's valence top or Fermi level at 0:
0.00 0.00 0.02 0.09 0.32 0.53 0.47 0.43 0.45 0.47 0.39 0.29 0.35 0.37 0.45 0.60 0.69 0.96 1.26 1.62 2.22 1.67 1.10 1.19 1.27 1.21 1.07 1.16 0.84 0.33 0.15 0.26 0.54 0.62 0.33 0.01 0.03 0.17 0.38 0.46 0.20 0.01 0.00 0.00 0.00 0.00 0.00 0.00 0.01 0.03 0.06 0.16 0.15 0.13 0.27 1.10 2.65 1.05 0.37 0.50 0.50 0.29 0.31 0.42 0.57 0.67 0.39 0.29 0.46 0.52 0.53 0.47 0.44 0.50 0.56 0.59 0.48 0.48 0.43 0.49 0.51 0.41 0.42 0.41 0.40 0.41 0.41 0.42 0.27

The mean density of states of polymorph F2 at 900 K, per eV and atom, every 0.2 eV from -8 eV, with each ordering's valence top or Fermi level at 0:
0.00 0.00 0.02 0.09 0.32 0.53 0.47 0.43 0.45 0.47 0.39 0.29 0.35 0.37 0.45 0.60 0.69 0.96 1.26 1.62 2.22 1.67 1.10 1.19 1.27 1.21 1.07 1.16 0.84 0.33 0.15 0.26 0.54 0.62 0.33 0.01 0.03 0.17 0.38 0.46 0.20 0.01 0.00 0.00 0.00 0.00 0.00 0.00 0.01 0.03 0.06 0.16 0.15 0.13 0.27 1.10 2.65 1.05 0.37 0.50 0.50 0.29 0.31 0.42 0.57 0.67 0.39 0.29 0.46 0.52 0.53 0.47 0.44 0.50 0.56 0.59 0.48 0.48 0.43 0.49 0.51 0.41 0.42 0.41 0.40 0.41 0.41 0.42 0.27

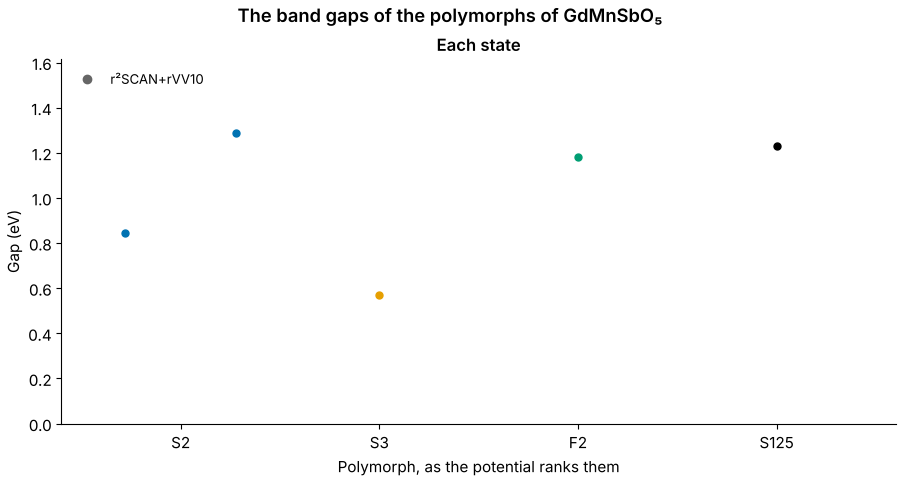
The gaps of each polymorph's states that have DFT; in r²SCAN+rVV10 S2 has 0.84 eV. The point at 1.29 eV drawn with it is the cell that began quasirandom, which was filed under S2 but belongs to framework F1.

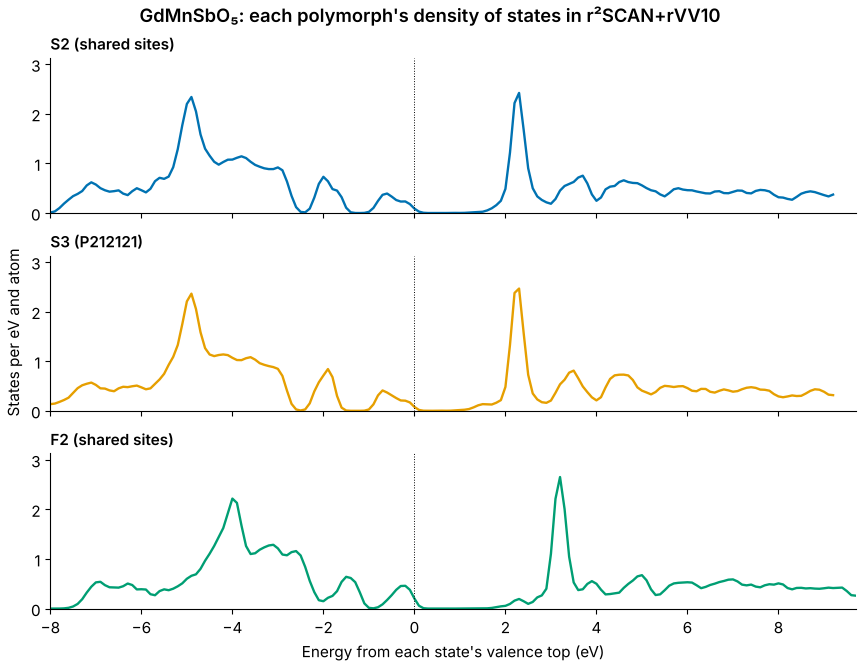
The density of states of S2, S3 and F2, the lowest 3 polymorphs in the potential at 300 K that have DFT. Each state's valence top is put at 0, and each is smeared by 0.1 eV.
